# Local structure and the atoms' vibrations: Fe5Ni4O2F14, polymorph F2

The nominal charges in Fe5Ni4O2F14 are Fe +2, Ni +2, O -2 and F -1.

The phonons here are calculated in the learned interatomic potential that was used for the structure search.

Total scattering and X-ray absorption fine structure see distances between atoms, blurred by vibration. Neighbours tend to move together, so the blur is less than their separate motions would give. For two atoms joined by the unit vector d, the mean square relative displacement is σ² = d·U₁·d + d·U₂·d − 2⟨(d·u₁)(d·u₂)⟩, where U is an atom's own mean square displacement and the last term is summed over all the phonons with their phases.

Polymorph F2's values are those of ordering F2-1 (P-1, 25 atoms) alone. It stands for 98% of the weight at 300 K, which is its own and that of any other orderings that weren't calculated and are assigned to it. It is periodic, so disorder among the sites isn't included.

## Polymorph F2

The phonons are the learned potential's, from a supercell of 3350 atoms and a mesh of 10×10×6 wave vectors. Distances are those of its static structure, with no thermal expansion.

### Near contacts

Each row is a set of contacts that symmetry makes equal, in the first shell of its two elements. Two elements are listed if their shortest distance is within 1.25 times the larger of their nearest-neighbour distances. A shell ends at the widest gap in their distances that begins within 1.35 times the shortest. σ² is in Å². The last column is the share of the two atoms' separate motion at 300 K that their moving together removes.

| Pair | Length (Å) | In the primitive cell | σ² at 20 K | σ² at 100 K | σ² at 200 K | σ² at 300 K | σ² at 450 K | σ² at 600 K | Correlation |
| --- | --- | --- | --- | --- | --- | --- | --- | --- | --- |
| Fe–O | 1.909 | 2 | 0.0023 | 0.0024 | 0.0026 | 0.0029 | 0.0037 | 0.0045 | 74% |
| Ni–O | 1.946 | 2 | 0.0026 | 0.0026 | 0.0029 | 0.0033 | 0.0042 | 0.0052 | 73% |
| Ni–O | 1.965 | 2 | 0.0027 | 0.0027 | 0.0030 | 0.0035 | 0.0046 | 0.0057 | 68% |
| Ni–O | 1.988 | 2 | 0.0030 | 0.0030 | 0.0034 | 0.0040 | 0.0051 | 0.0065 | 68% |
| Fe–F | 2.002 | 2 | 0.0030 | 0.0031 | 0.0036 | 0.0044 | 0.0059 | 0.0076 | 67% |
| Fe–F | 2.011 | 2 | 0.0031 | 0.0032 | 0.0037 | 0.0046 | 0.0062 | 0.0079 | 63% |
| Fe–F | 2.017 | 2 | 0.0030 | 0.0031 | 0.0036 | 0.0044 | 0.0059 | 0.0076 | 71% |
| Fe–F | 2.017 | 2 | 0.0031 | 0.0032 | 0.0038 | 0.0047 | 0.0063 | 0.0080 | 62% |
| Fe–F | 2.018 | 2 | 0.0032 | 0.0033 | 0.0039 | 0.0048 | 0.0065 | 0.0083 | 67% |
| Fe–F | 2.058 | 2 | 0.0032 | 0.0033 | 0.0039 | 0.0049 | 0.0066 | 0.0084 | 64% |
| Fe–F | 2.087 | 2 | 0.0035 | 0.0036 | 0.0044 | 0.0056 | 0.0077 | 0.0099 | 61% |
| Fe–F | 2.106 | 4 | 0.0037 | 0.0038 | 0.0048 | 0.0061 | 0.0084 | 0.0108 | 58% |
| Fe–F | 2.113 | 2 | 0.0037 | 0.0039 | 0.0048 | 0.0062 | 0.0085 | 0.0110 | 52% |
| Fe–F | 2.114 | 2 | 0.0038 | 0.0040 | 0.0050 | 0.0064 | 0.0089 | 0.0114 | 57% |
| Fe–F | 2.161 | 2 | 0.0042 | 0.0045 | 0.0059 | 0.0079 | 0.0110 | 0.0143 | 49% |
| Fe–F | 2.282 | 2 | 0.0054 | 0.0063 | 0.0092 | 0.0126 | 0.0182 | 0.0239 | 28% |
| Fe–F | 2.472 | 2 | 0.0060 | 0.0078 | 0.0123 | 0.0173 | 0.0252 | 0.0333 | 10% |
| Ni–F | 1.987 | 2 | 0.0030 | 0.0031 | 0.0036 | 0.0044 | 0.0059 | 0.0075 | 65% |
| Ni–F | 2.004 | 2 | 0.0032 | 0.0032 | 0.0038 | 0.0047 | 0.0063 | 0.0081 | 66% |
| Ni–F | 2.026 | 2 | 0.0033 | 0.0034 | 0.0041 | 0.0052 | 0.0070 | 0.0090 | 61% |
| Ni–F | 2.029 | 2 | 0.0033 | 0.0035 | 0.0042 | 0.0053 | 0.0072 | 0.0092 | 64% |
| Ni–F | 2.029 | 2 | 0.0034 | 0.0035 | 0.0042 | 0.0053 | 0.0072 | 0.0092 | 57% |
| Ni–F | 2.054 | 2 | 0.0036 | 0.0038 | 0.0047 | 0.0060 | 0.0083 | 0.0107 | 58% |
| Ni–F | 2.058 | 2 | 0.0035 | 0.0037 | 0.0045 | 0.0057 | 0.0078 | 0.0101 | 57% |
| Ni–F | 2.088 | 2 | 0.0039 | 0.0042 | 0.0054 | 0.0070 | 0.0098 | 0.0126 | 49% |
| Ni–F | 2.172 | 2 | 0.0050 | 0.0056 | 0.0080 | 0.0109 | 0.0156 | 0.0205 | 35% |

Where a shell is narrow, a measurement sees its thermal σ² and the static variance of its lengths added together. By kind, and split at any gap of over 0.2 Å, these are:

| Pair | Contacts in the primitive cell | Mean length (Å) | Static variance (Å²) | Thermal σ² at 20 K (Å²) | At 300 K | Range of lengths (Å) | Range of σ² at 300 K |
| --- | --- | --- | --- | --- | --- | --- | --- |
| Fe–O | 2 | 1.909 | 0.0000 | 0.0023 | 0.0029 | 1.909 to 1.909 | 0.0029 to 0.0029 |
| Ni–O | 6 | 1.966 | 0.0003 | 0.0028 | 0.0036 | 1.946 to 1.988 | 0.0033 to 0.0040 |
| Fe–F | 28 | 2.112 | 0.0153 | 0.0037 | 0.0069 | 2.002 to 2.472 | 0.0044 to 0.0173 |
| Ni–F | 18 | 2.050 | 0.0027 | 0.0036 | 0.0060 | 1.987 to 2.172 | 0.0044 to 0.0109 |

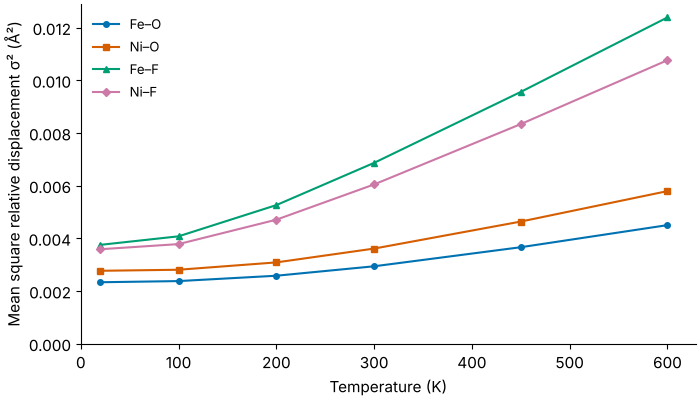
The mean σ² of each kind of near contact in F2. A stiff bond has a small value that rises slowly.

### Pair distribution

Every pair within 13.5 Å adds a Gaussian of variance σ² at its distance. With ρᵢⱼ(r) the pairs of two elements per Å and per atom, each counted from both of its atoms, ρ the atoms per Å³ and w an element's weight, G(r) = Σ wᵢ·wⱼ·ρᵢⱼ(r)/(⟨w⟩²·r) − 4πr·ρ. Here ρ = 1/11.468. For X-rays w is taken as the atomic number, and for neutrons it is the natural element's scattering length in pymatgen's table. At 300 K, in 1/Å²:

| r (Å) | X-rays | neutrons |
| --- | --- | --- |
| 1.20 | −1.31 | −1.31 |
| 1.30 | −1.42 | −1.42 |
| 1.40 | −1.53 | −1.53 |
| 1.50 | −1.64 | −1.64 |
| 1.60 | −1.75 | −1.75 |
| 1.70 | −1.86 | −1.86 |
| 1.80 | −1.80 | −1.77 |
| 1.90 | 0.94 | 1.35 |
| 2.00 | 6.00 | 6.68 |
| 2.10 | 3.90 | 4.26 |
| 2.20 | −0.25 | −0.14 |
| 2.30 | −1.86 | −1.83 |
| 2.40 | −2.27 | −2.25 |
| 2.50 | −2.40 | −2.30 |
| 2.60 | −2.25 | −1.90 |
| 2.70 | −1.21 | −0.54 |
| 2.80 | 0.32 | 1.03 |
| 2.90 | 0.61 | 1.33 |
| 3.00 | 0.22 | 0.73 |
| 3.10 | −0.93 | −0.60 |
| 3.20 | −0.57 | −0.76 |
| 3.30 | −0.40 | −0.78 |
| 3.40 | −0.96 | −1.12 |
| 3.50 | 0.28 | −0.23 |
| 3.60 | 3.94 | 2.19 |
| 3.70 | 5.49 | 3.35 |
| 3.80 | 3.58 | 2.26 |
| 3.90 | 0.76 | 0.44 |
| 4.00 | −1.01 | −0.75 |
| 4.10 | −1.70 | −1.36 |
| 4.20 | −1.76 | −1.51 |
| 4.30 | −1.74 | −1.47 |
| 4.40 | −1.68 | −1.37 |
| 4.50 | −0.65 | −0.42 |
| 4.60 | 1.37 | 1.47 |
| 4.70 | 1.75 | 1.92 |
| 4.80 | 0.19 | 0.71 |
| 4.90 | −1.07 | −0.22 |
| 5.00 | −0.99 | −0.14 |
| 5.10 | −0.94 | −0.17 |
| 5.20 | −1.46 | −0.78 |
| 5.30 | −1.85 | −1.43 |
| 5.40 | −1.53 | −1.42 |
| 5.50 | −0.82 | −0.73 |
| 5.60 | 0.45 | 0.43 |
| 5.70 | 2.70 | 1.99 |
| 5.80 | 4.15 | 2.77 |
| 5.90 | 2.83 | 1.70 |
| 6.00 | 0.82 | 0.32 |
| 6.10 | −0.14 | −0.29 |
| 6.20 | −0.22 | −0.35 |
| 6.30 | −0.38 | −0.62 |
| 6.40 | −1.27 | −1.48 |
| 6.50 | −1.84 | −1.96 |
| 6.60 | −1.47 | −1.58 |
| 6.70 | −1.01 | −1.01 |
| 6.80 | −1.15 | −0.89 |
| 6.90 | −1.01 | −0.64 |
| 7.00 | −0.71 | −0.21 |
| 7.10 | −0.61 | 0.15 |
| 7.20 | −0.42 | 0.52 |
| 7.30 | 0.64 | 1.38 |
| 7.40 | 2.60 | 2.76 |
| 7.50 | 3.66 | 3.25 |
| 7.60 | 3.10 | 2.53 |
| 7.70 | 1.94 | 1.51 |
| 7.80 | 0.53 | 0.30 |
| 7.90 | −0.67 | −0.77 |
| 8.00 | −1.00 | −1.20 |

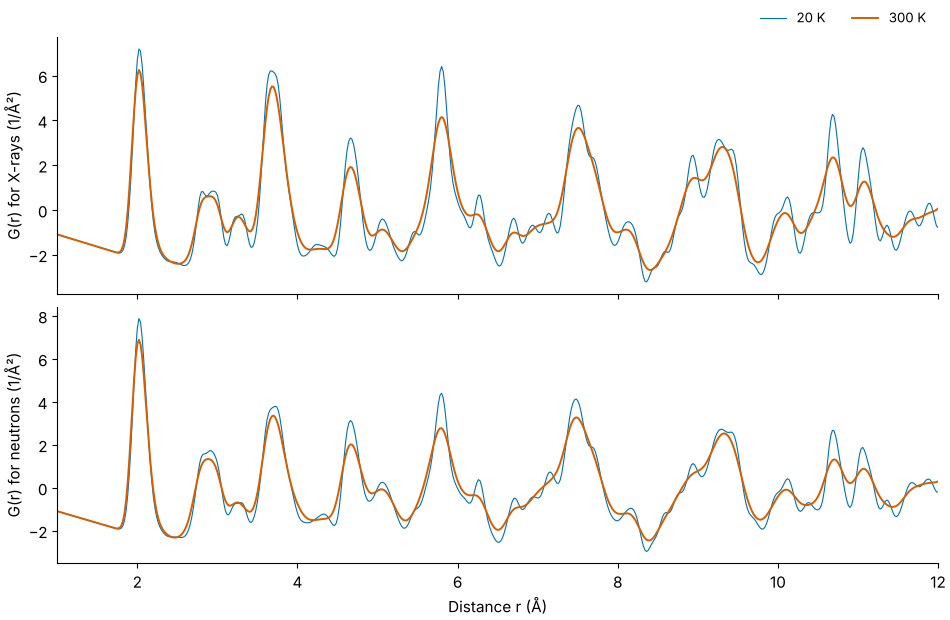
The reduced pair distribution function of F2 at 20 and 300 K, weighted for X-rays and for neutrons. The peaks' widths come from harmonic vibration alone, with no instrument's blur.

### Kinetic energies and isotopes

An atom's kinetic energy K is half of its share of every mode's energy, and its mean force constant is its mass times its mean square angular frequency. K exceeds the classical 3kT/2 by an amount that, when hot, goes as the force constant over the mass, so among one element's sites the stiffest draws the heavy isotopes most. Modes too soft to count elsewhere are given their classical energy here. For a nominal isotope one unit heavier than the element's mean mass m, whether or not it has one, ln β = (K/kT − 3/2)/(m + 1), to first order in the mass. For the first site below at 300 K that is (56.965/25.852 − 1.5)/(16.00 + 1) = 41.39×10⁻³. Between two phases at equilibrium the difference of their 1000 ln β is the vibrational part of the fractionation, per thousand. In the heaviest elements the nucleus's size matters more.

| Element | Atoms | Nearest neighbour (Å) | K at 20 K (meV) | K at 300 K | K at 600 K | Force constant (N/m) | 1000 ln β at 300 K | At 600 K |
| --- | --- | --- | --- | --- | --- | --- | --- | --- |
| O | 2 | 1.909 | 46.481 | 56.965 | 87.445 | 259 | 41.39 | 11.25 |
| F | 2 | 2.002 | 26.684 | 45.557 | 81.080 | 108 | 13.11 | 3.41 |
| F | 2 | 2.004 | 28.394 | 46.615 | 81.659 | 126 | 15.16 | 3.97 |
| F | 2 | 2.017 | 27.473 | 45.954 | 81.296 | 114 | 13.88 | 3.62 |
| F | 2 | 2.088 | 25.402 | 44.701 | 80.614 | 93 | 11.46 | 2.96 |
| F | 2 | 1.987 | 28.134 | 46.156 | 81.395 | 117 | 14.27 | 3.71 |
| F | 2 | 2.018 | 27.568 | 45.870 | 81.241 | 113 | 13.72 | 3.56 |
| F | 2 | 2.011 | 26.625 | 45.536 | 81.072 | 107 | 13.07 | 3.40 |
| Fe | 2 | 2.011 | 20.103 | 42.805 | 79.625 | 185 | 2.74 | 0.70 |
| Fe | 2 | 1.909 | 19.700 | 42.957 | 79.731 | 195 | 2.84 | 0.74 |
| Fe | 1 | 2.002 | 20.259 | 42.989 | 79.726 | 194 | 2.87 | 0.74 |
| Ni | 2 | 1.965 | 21.473 | 43.374 | 79.927 | 223 | 2.98 | 0.77 |
| Ni | 2 | 1.946 | 22.146 | 43.834 | 80.182 | 248 | 3.28 | 0.85 |

## Limits

The motion is harmonic, so the peaks are symmetric. These values have no error bar of their own. The potential has no spins, so magnetic order, its heat capacity and its coupling to the lattice are left out. No separate long-range electric term is added to the phonons, so the splitting of longitudinal from transverse optical modes is missing at Γ and rough near it.
